# Local structure and the atoms' vibrations: TlPd2Cl5, polymorph S4

The nominal charges in TlPd2Cl5 are Tl +1, Pd +2 and Cl -1.

The phonons here are calculated in the learned interatomic potential that was used for the structure search.

Total scattering and X-ray absorption fine structure see distances between atoms, blurred by vibration. Neighbours tend to move together, so the blur is less than their separate motions would give. For two atoms joined by the unit vector d, the mean square relative displacement is σ² = d·U₁·d + d·U₂·d − 2⟨(d·u₁)(d·u₂)⟩, where U is an atom's own mean square displacement and the last term is summed over all the phonons with their phases.

## Polymorph S4

The phonons are the learned potential's, from a supercell of 1744 atoms and a mesh of 12×12×8 wave vectors. Distances are those of its static structure, with no thermal expansion.

### Near contacts

Each row is a set of contacts that symmetry makes equal, in the first shell of its two elements. Two elements are listed if their shortest distance is within 1.25 times the larger of their nearest-neighbour distances. A shell ends at the widest gap in their distances that begins within 1.35 times the shortest. σ² is in Å². The last column is the share of the two atoms' separate motion at 300 K that their moving together removes.

| Pair | Length (Å) | In the primitive cell | σ² at 20 K | σ² at 100 K | σ² at 200 K | σ² at 300 K | σ² at 450 K | σ² at 600 K | Correlation |
| --- | --- | --- | --- | --- | --- | --- | --- | --- | --- |
| Pd–Cl | 2.278 | 2 | 0.0019 | 0.0020 | 0.0023 | 0.0030 | 0.0041 | 0.0052 | 89% |
| Pd–Cl | 2.281 | 2 | 0.0019 | 0.0019 | 0.0023 | 0.0029 | 0.0040 | 0.0051 | 91% |
| Pd–Cl | 2.299 | 2 | 0.0020 | 0.0020 | 0.0025 | 0.0032 | 0.0044 | 0.0057 | 87% |
| Pd–Cl | 2.299 | 2 | 0.0020 | 0.0020 | 0.0024 | 0.0031 | 0.0042 | 0.0054 | 93% |
| Pd–Cl | 2.302 | 2 | 0.0020 | 0.0021 | 0.0026 | 0.0034 | 0.0047 | 0.0061 | 90% |
| Pd–Cl | 2.311 | 2 | 0.0020 | 0.0021 | 0.0026 | 0.0033 | 0.0046 | 0.0060 | 88% |
| Pd–Cl | 2.322 | 2 | 0.0021 | 0.0022 | 0.0027 | 0.0035 | 0.0049 | 0.0063 | 87% |
| Pd–Cl | 2.322 | 2 | 0.0021 | 0.0022 | 0.0027 | 0.0034 | 0.0048 | 0.0062 | 88% |
| Tl–Cl | 3.191 | 2 | 0.0055 | 0.0109 | 0.0199 | 0.0293 | 0.0436 | 0.0579 | 55% |
| Tl–Cl | 3.196 | 2 | 0.0062 | 0.0125 | 0.0232 | 0.0342 | 0.0510 | 0.0678 | 44% |
| Tl–Cl | 3.267 | 2 | 0.0069 | 0.0144 | 0.0269 | 0.0397 | 0.0592 | 0.0788 | 51% |
| Tl–Cl | 3.332 | 2 | 0.0067 | 0.0148 | 0.0277 | 0.0410 | 0.0611 | 0.0813 | 33% |
| Tl–Cl | 3.336 | 2 | 0.0057 | 0.0140 | 0.0264 | 0.0390 | 0.0582 | 0.0774 | 35% |
| Tl–Cl | 3.380 | 2 | 0.0066 | 0.0148 | 0.0278 | 0.0411 | 0.0613 | 0.0816 | 46% |
| Tl–Cl | 3.410 | 2 | 0.0052 | 0.0117 | 0.0217 | 0.0320 | 0.0477 | 0.0634 | 40% |
| Tl–Cl | 3.433 | 2 | 0.0055 | 0.0120 | 0.0222 | 0.0327 | 0.0487 | 0.0648 | 43% |
| Tl–Cl | 3.482 | 2 | 0.0088 | 0.0233 | 0.0447 | 0.0666 | 0.0995 | 0.1325 | 16% |
| Tl–Pd | 3.787 | 2 | 0.0043 | 0.0125 | 0.0241 | 0.0359 | 0.0538 | 0.0716 | 36% |
| Tl–Pd | 3.944 | 2 | 0.0044 | 0.0129 | 0.0250 | 0.0373 | 0.0557 | 0.0742 | 30% |
| Tl–Tl | 3.941 | 1 | 0.0042 | 0.0131 | 0.0257 | 0.0383 | 0.0574 | 0.0765 | 41% |
| Tl–Tl | 5.049 | 1 | 0.0048 | 0.0159 | 0.0312 | 0.0466 | 0.0698 | 0.0930 | 33% |
| Tl–Tl | 5.149 | 1 | 0.0053 | 0.0182 | 0.0359 | 0.0537 | 0.0804 | 0.1072 | 31% |

Where a shell is narrow, a measurement sees its thermal σ² and the static variance of its lengths added together. By kind, and split at any gap of over 0.2 Å, these are:

| Pair | Contacts in the primitive cell | Mean length (Å) | Static variance (Å²) | Thermal σ² at 20 K (Å²) | At 300 K | Range of lengths (Å) | Range of σ² at 300 K |
| --- | --- | --- | --- | --- | --- | --- | --- |
| Pd–Cl | 16 | 2.302 | 0.0002 | 0.0020 | 0.0032 | 2.278 to 2.322 | 0.0029 to 0.0035 |
| Tl–Cl | 18 | 3.336 | 0.0093 | 0.0063 | 0.0395 | 3.191 to 3.482 | 0.0293 to 0.0666 |
| Tl–Pd | 4 | 3.865 | 0.0062 | 0.0044 | 0.0366 | 3.787 to 3.944 | 0.0359 to 0.0373 |
| Tl–Tl from 3.94 Å | 1 | 3.941 | 0.0000 | 0.0042 | 0.0383 | 3.941 to 3.941 | 0.0383 to 0.0383 |
| Tl–Tl from 5.05 Å | 2 | 5.099 | 0.0025 | 0.0051 | 0.0501 | 5.049 to 5.149 | 0.0466 to 0.0537 |

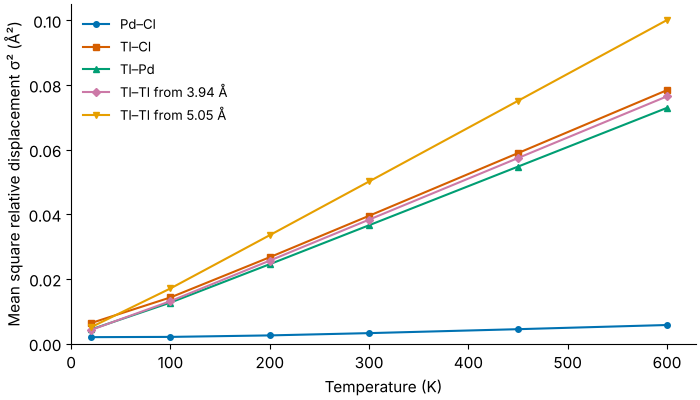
The mean σ² of each kind of near contact in S4. A stiff bond has a small value that rises slowly.

### Pair distribution

Every pair within 13.5 Å adds a Gaussian of variance σ² at its distance. With ρᵢⱼ(r) the pairs of two elements per Å and per atom, each counted from both of its atoms, ρ the atoms per Å³ and w an element's weight, G(r) = Σ wᵢ·wⱼ·ρᵢⱼ(r)/(⟨w⟩²·r) − 4πr·ρ. Here ρ = 1/23.670. For X-rays w is taken as the atomic number, and for neutrons it is the natural element's scattering length in pymatgen's table. At 300 K, in 1/Å²:

| r (Å) | X-rays | neutrons |
| --- | --- | --- |
| 1.20 | −0.64 | −0.64 |
| 1.30 | −0.69 | −0.69 |
| 1.40 | −0.74 | −0.74 |
| 1.50 | −0.80 | −0.80 |
| 1.60 | −0.85 | −0.85 |
| 1.70 | −0.90 | −0.90 |
| 1.80 | −0.96 | −0.96 |
| 1.90 | −1.01 | −1.01 |
| 2.00 | −1.06 | −1.06 |
| 2.10 | −1.10 | −1.10 |
| 2.20 | −0.12 | −0.10 |
| 2.30 | 3.20 | 3.32 |
| 2.40 | −0.22 | −0.19 |
| 2.50 | −1.31 | −1.31 |
| 2.60 | −1.38 | −1.38 |
| 2.70 | −1.41 | −1.41 |
| 2.80 | −1.40 | −1.41 |
| 2.90 | −1.28 | −1.29 |
| 3.00 | −0.93 | −0.82 |
| 3.10 | −0.20 | 0.64 |
| 3.20 | 0.75 | 2.87 |
| 3.30 | 1.19 | 3.50 |
| 3.40 | 0.88 | 2.20 |
| 3.50 | 0.46 | 1.10 |
| 3.60 | 0.65 | 0.71 |
| 3.70 | 1.54 | 0.61 |
| 3.80 | 1.61 | 0.30 |
| 3.90 | 0.66 | −0.21 |
| 4.00 | 0.07 | −0.57 |
| 4.10 | −0.09 | −0.74 |
| 4.20 | −0.10 | −0.79 |
| 4.30 | −0.13 | −0.79 |
| 4.40 | −0.29 | −0.76 |
| 4.50 | −0.37 | −0.21 |
| 4.60 | −0.25 | 0.80 |
| 4.70 | −0.36 | 0.12 |
| 4.80 | −0.32 | −0.34 |
| 4.90 | −0.04 | −0.30 |
| 5.00 | 0.36 | −0.16 |
| 5.10 | 0.62 | −0.05 |
| 5.20 | 0.41 | −0.22 |
| 5.30 | −0.22 | −0.66 |
| 5.40 | −0.76 | −0.97 |
| 5.50 | −0.89 | −0.91 |
| 5.60 | −0.64 | −0.53 |
| 5.70 | −0.16 | 0.02 |
| 5.80 | 0.18 | 0.36 |
| 5.90 | 0.16 | 0.25 |
| 6.00 | −0.01 | 0.02 |
| 6.10 | −0.11 | −0.07 |
| 6.20 | −0.11 | −0.01 |
| 6.30 | 0.11 | 0.26 |
| 6.40 | 0.61 | 0.70 |
| 6.50 | 0.92 | 0.99 |
| 6.60 | 0.50 | 0.82 |
| 6.70 | −0.14 | 0.42 |
| 6.80 | −0.48 | 0.10 |
| 6.90 | −0.51 | −0.03 |
| 7.00 | −0.29 | 0.04 |
| 7.10 | −0.02 | 0.21 |
| 7.20 | 0.01 | 0.31 |
| 7.30 | −0.13 | 0.32 |
| 7.40 | −0.14 | 0.27 |
| 7.50 | 0.09 | 0.14 |
| 7.60 | 0.37 | −0.03 |
| 7.70 | 0.48 | −0.23 |
| 7.80 | 0.38 | −0.39 |
| 7.90 | 0.18 | −0.45 |
| 8.00 | 0.00 | −0.35 |

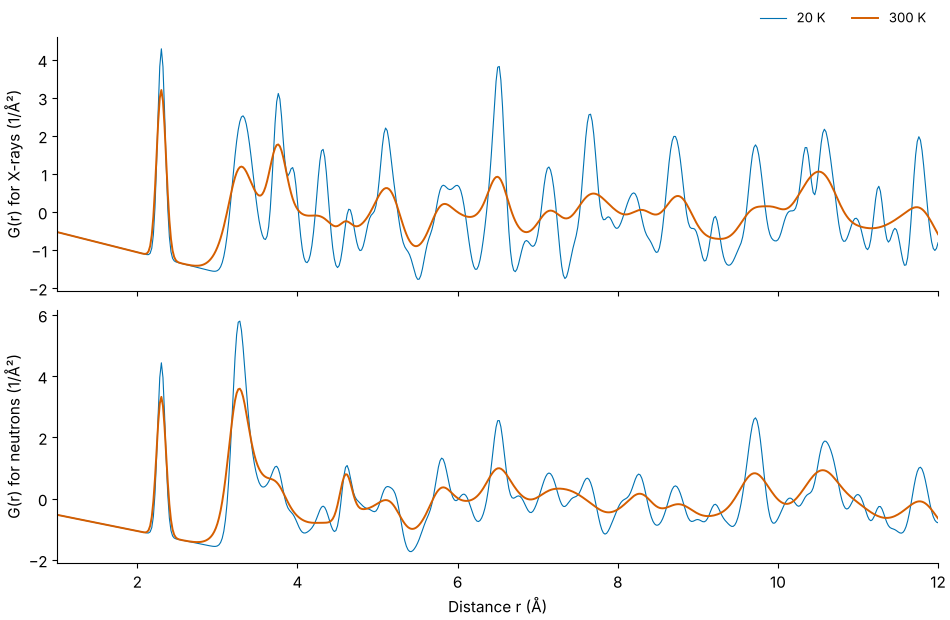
The reduced pair distribution function of S4 at 20 and 300 K, weighted for X-rays and for neutrons. The peaks' widths come from harmonic vibration alone, with no instrument's blur.

### Kinetic energies and isotopes

An atom's kinetic energy K is half of its share of every mode's energy, and its mean force constant is its mass times its mean square angular frequency. K exceeds the classical 3kT/2 by an amount that, when hot, goes as the force constant over the mass, so among one element's sites the stiffest draws the heavy isotopes most. Modes too soft to count elsewhere are given their classical energy here. For a nominal isotope one unit heavier than the element's mean mass m, whether or not it has one, ln β = (K/kT − 3/2)/(m + 1), to first order in the mass. For the first site below at 300 K that is (43.134/25.852 − 1.5)/(35.45 + 1) = 4.62×10⁻³. Between two phases at equilibrium the difference of their 1000 ln β is the vibrational part of the fractionation, per thousand. In the heaviest elements the nucleus's size matters more.

| Element | Atoms | Nearest neighbour (Å) | K at 20 K (meV) | K at 300 K | K at 600 K | Force constant (N/m) | 1000 ln β at 300 K | At 600 K |
| --- | --- | --- | --- | --- | --- | --- | --- | --- |
| Cl | 2 | 2.299 | 20.852 | 43.134 | 79.790 | 127 | 4.62 | 1.19 |
| Cl | 2 | 2.281 | 15.686 | 41.581 | 78.991 | 81 | 2.97 | 0.76 |
| Cl | 2 | 2.278 | 21.210 | 43.350 | 79.904 | 133 | 4.85 | 1.25 |
| Cl | 2 | 2.311 | 20.794 | 43.066 | 79.753 | 125 | 4.55 | 1.17 |
| Cl | 2 | 2.299 | 16.258 | 41.615 | 79.005 | 82 | 3.01 | 0.77 |
| Pd | 1 | 2.299 | 15.020 | 41.554 | 78.980 | 242 | 1.00 | 0.26 |
| Pd | 2 | 2.278 | 15.187 | 41.580 | 78.994 | 245 | 1.01 | 0.26 |
| Pd | 1 | 2.299 | 15.216 | 41.516 | 78.960 | 239 | 0.99 | 0.25 |
| Tl | 2 | 3.191 | 4.184 | 38.910 | 77.622 | 21 | 0.02 | 0.01 |

## Limits

As a test, six supercells were drawn from the harmonic phonons' own distribution of displacements, with zero-point motion. This is the rms force that the harmonic constants miss in them, as a share of the whole, at the first of 100, 300 and 600 K where it passes 40%. The test's supercell is smaller than the phonons', and has harmonic constants of its own. A large share need not shift an element's mean frequency much.

| T (K) | All atoms of S4 | Cl | Pd | Tl |
| --- | --- | --- | --- | --- |
| 300 | 25% | 25% | 21% | 48% |

The motion is harmonic, so the peaks are symmetric. These values have no error bar of their own. For Tl in S4 48% of the rms force isn't harmonic at 300 K, so that element's motion is rough from there. No separate long-range electric term is added to the phonons, so the splitting of longitudinal from transverse optical modes is missing at Γ and rough near it. A shell ends at the widest gap in its distances that begins within 1.35 times the shortest. For loose contacts a small change of structure can move that end far, so their counts and means can't be compared between polymorphs. The Tl–Pd contacts stop at 3.944 Å, and the next is at 4.263 Å. The Tl–Tl contacts stop at 5.149 Å, and the next is at 6.505 Å.
